# The vibrations under pressure: NiH2BrN, polymorph S53

The nominal charges in NiH2BrN are Ni +2, H +1, Br -1 and N -3.

The modes are from r²SCAN+rVV10 with a Hubbard U of 4.32 eV on Ni, in our DFT code. The log of the vibrations tells of the spins and the U.

Pressure shortens bonds and usually raises their frequencies, and a mode that falls instead may point to a coming distortion. The elastic constants and the atoms' shifts under strain, from strained cells, gave the cell and the atoms for a small pressure of each sign. Each of those cells then had its force constants calculated as the relaxed one had, by displacements of 0.015 Å in r²SCAN+rVV10 with a Hubbard U of 4.32 eV on Ni, in our DFT code.

## The squeezed cell

Its vectors, as rows in Å, are:

```
-4.0654   4.0654   3.8177
 4.0654  -4.0654   3.8177
 4.0654   4.0654  -3.8177
```

It returned this stress in GPa, positive in tension:

```
-0.4276   0.0000   0.0000
 0.0000  -0.4276   0.0000
 0.0000   0.0000  -0.4365
```

So its pressure is +0.4304 GPa from the relaxed cell's 0.0001, at a volume -1.20% from it. The largest force left on an atom is 1.5 meV/Å. Its displaced cells returned these forces in eV/Å, with the shifts in Å:

```
at rest
H1 0.00019 0.00019 -0.00001
H2 0.00019 0.00019 0.00001
H3 -0.00019 0.00019 0.00001
H4 -0.00019 -0.00019 -0.00001
H5 0.00019 -0.00019 0.00001
H6 -0.00019 -0.00019 0.00001
H7 0.00019 -0.00019 -0.00001
H8 -0.00019 0.00019 -0.00001
N1 0.00060 -0.00060 0.00000
N2 0.00060 0.00060 0.00000
N3 -0.00060 0.00060 0.00000
N4 -0.00060 -0.00060 0.00000
Ni1 0.00000 -0.00147 0.00000
Ni2 0.00000 0.00147 0.00000
Ni3 -0.00147 0.00000 0.00000
Ni4 0.00147 0.00000 0.00000
Br1 0.00000 0.00000 0.00000
Br2 0.00000 0.00000 -0.00151
Br3 0.00000 0.00000 0.00000
Br4 0.00000 0.00000 0.00151

H1 moved by -0.00884 0.00884 0.00830
H1 -0.08691 -0.12692 -0.24223
H2 0.01370 0.01309 0.02300
H3 -0.00031 0.00030 0.00034
H4 -0.00085 0.00008 -0.00020
H5 -0.00002 -0.00045 -0.00017
H6 -0.00022 -0.00177 0.00088
H7 0.00063 0.00064 0.00023
H8 -0.00140 -0.00052 -0.00046
N1 0.00024 -0.00052 -0.00118
N2 0.07859 0.11090 0.21898
N3 -0.00099 0.00093 0.00134
N4 -0.00036 -0.00038 -0.00042
Ni1 0.00024 -0.00165 -0.00142
Ni2 -0.00679 -0.00364 -0.01231
Ni3 -0.00165 0.00205 0.00237
Ni4 0.00576 0.00704 0.01101
Br1 0.00019 0.00011 0.00020
Br2 0.00085 -0.00022 -0.00156
Br3 -0.00096 0.00080 0.00034
Br4 0.00026 0.00012 0.00128

H1 moved by 0.00884 -0.00884 -0.00830
H1 0.07955 0.12809 0.23941
H2 -0.01287 -0.01307 -0.02252
H3 -0.00009 0.00008 -0.00032
H4 0.00046 -0.00048 0.00017
H5 0.00041 0.00006 0.00018
H6 -0.00020 0.00138 -0.00084
H7 -0.00025 -0.00101 -0.00024
H8 0.00100 0.00090 0.00044
N1 0.00093 -0.00066 0.00116
N2 -0.07033 -0.11034 -0.21659
N3 -0.00019 0.00027 -0.00132
N4 -0.00081 -0.00079 0.00041
Ni1 -0.00022 -0.00134 0.00145
Ni2 0.00678 0.00665 0.01223
Ni3 -0.00134 -0.00202 -0.00238
Ni4 -0.00260 -0.00685 -0.01091
Br1 -0.00020 -0.00011 -0.00021
Br2 -0.00082 0.00022 -0.00146
Br3 0.00105 -0.00087 -0.00040
Br4 -0.00025 -0.00012 0.00174

H1 moved by 0.00884 0.00884 -0.00830
H1 -0.05292 -0.05292 0.01881
H2 -0.02320 -0.02320 -0.05066
H3 -0.00001 0.00033 -0.00020
H4 0.00089 0.00089 0.00057
H5 0.00033 -0.00001 -0.00020
H6 0.00142 0.00142 -0.00256
H7 0.00015 0.00060 0.00015
H8 0.00060 0.00015 0.00015
N1 0.00019 -0.00039 -0.00082
N2 0.06550 0.06550 0.01781
N3 -0.00039 0.00019 -0.00082
N4 -0.00128 -0.00128 0.00023
Ni1 -0.00223 -0.00269 0.00067
Ni2 0.00482 0.00732 0.00749
Ni3 -0.00269 -0.00223 0.00067
Ni4 0.00732 0.00482 0.00749
Br1 -0.00016 -0.00019 0.00009
Br2 0.00236 0.00236 -0.00015
Br3 -0.00019 -0.00016 0.00009
Br4 -0.00052 -0.00052 0.00121

H1 moved by -0.00884 -0.00884 0.00830
H1 0.05664 0.05664 -0.01418
H2 0.02357 0.02357 0.05101
H3 -0.00039 0.00006 0.00022
H4 -0.00127 -0.00127 -0.00059
H5 0.00006 -0.00039 0.00022
H6 -0.00180 -0.00180 0.00253
H7 0.00024 -0.00099 -0.00017
H8 -0.00099 0.00024 -0.00017
N1 0.00100 -0.00079 0.00081
N2 -0.06762 -0.06762 -0.02304
N3 -0.00079 0.00100 0.00081
N4 0.00009 0.00009 -0.00024
Ni1 0.00223 -0.00026 -0.00063
Ni2 -0.00474 -0.00447 -0.00732
Ni3 -0.00026 0.00223 -0.00063
Ni4 -0.00447 -0.00474 -0.00732
Br1 0.00015 0.00021 -0.00010
Br2 -0.00236 -0.00236 -0.00289
Br3 0.00021 0.00015 -0.00010
Br4 0.00050 0.00050 0.00180

N1 moved by -0.01093 0.00000 0.01027
H1 0.00056 -0.00048 0.00011
H2 -0.00004 0.00187 0.00010
H3 -0.00001 0.00003 -0.00078
H4 0.00078 -0.00036 -0.00012
H5 -0.25510 0.23847 0.40915
H6 -0.00151 0.00021 0.00032
H7 0.02868 -0.05190 0.15059
H8 0.00018 -0.00018 -0.00026
N1 0.35411 -0.17760 -0.60801
N2 0.00493 0.00155 -0.00556
N3 -0.00083 0.00109 -0.00058
N4 -0.00174 -0.00158 -0.00543
Ni1 -0.09965 -0.01339 0.01975
Ni2 -0.00080 0.00067 0.00112
Ni3 -0.00096 0.00000 0.00115
Ni4 -0.01216 0.00193 0.01974
Br1 0.00113 -0.00111 -0.00250
Br2 0.00330 -0.00082 -0.00226
Br3 -0.00972 -0.01196 0.01207
Br4 -0.01114 0.01359 0.01142

N1 moved by 0.01093 0.00000 -0.01027
H1 -0.00016 0.00087 -0.00012
H2 0.00042 -0.00145 -0.00008
H3 -0.00039 0.00039 0.00081
H4 -0.00120 -0.00001 0.00011
H5 0.24142 -0.21386 -0.37481
H6 0.00117 -0.00062 -0.00031
H7 -0.02886 0.05049 -0.14454
H8 -0.00061 0.00059 0.00020
N1 -0.34464 0.15096 0.56665
N2 -0.00372 -0.00038 0.00548
N3 -0.00033 0.00007 0.00059
N4 0.00056 0.00035 0.00561
Ni1 0.10555 0.01136 -0.01922
Ni2 0.00087 0.00230 -0.00115
Ni3 -0.00199 -0.00004 -0.00112
Ni4 0.01520 -0.00108 -0.01927
Br1 -0.00105 0.00115 0.00255
Br2 -0.00325 0.00079 -0.00080
Br3 0.00970 0.01191 -0.01199
Br4 0.01132 -0.01381 -0.00856

Ni1 moved by -0.00884 0.00884 0.00830
H1 0.00103 0.00013 -0.00091
H2 -0.00181 0.00088 0.00184
H3 0.00201 -0.00111 -0.00056
H4 -0.00949 0.00349 -0.00005
H5 -0.01953 -0.00319 -0.00108
H6 0.00754 -0.00109 -0.00123
H7 -0.00211 0.00145 -0.00023
H8 -0.00084 -0.00187 0.00151
N1 -0.07367 0.01126 0.01550
N2 -0.00074 0.00016 0.00091
N3 -0.00062 0.00019 0.00091
N4 -0.09110 0.00923 0.01589
Ni1 0.20448 -0.04089 -0.03818
Ni2 0.00040 0.01002 -0.00802
Ni3 -0.01853 0.01420 0.00053
Ni4 0.01472 -0.01019 0.00051
Br1 -0.00305 0.00637 0.00393
Br2 -0.00287 0.00145 0.00055
Br3 -0.00297 0.00299 0.00168
Br4 -0.00284 -0.00349 0.00651

Ni1 moved by 0.00884 -0.00884 -0.00830
H1 -0.00064 0.00025 0.00089
H2 0.00221 -0.00048 -0.00184
H3 -0.00240 0.00152 0.00058
H4 0.00939 -0.00385 0.00007
H5 0.01949 0.00266 0.00110
H6 -0.00807 0.00071 0.00128
H7 0.00242 -0.00184 0.00021
H8 0.00044 0.00224 -0.00152
N1 0.07212 -0.01323 -0.01601
N2 0.00193 0.00102 -0.00093
N3 -0.00059 0.00099 -0.00093
N4 0.09470 -0.01045 -0.01561
Ni1 -0.20644 0.03861 0.03786
Ni2 -0.00038 -0.00706 0.00802
Ni3 0.01584 -0.01425 -0.00040
Ni4 -0.01165 0.01026 -0.00042
Br1 0.00288 -0.00562 -0.00319
Br2 0.00289 -0.00145 -0.00361
Br3 0.00297 -0.00308 -0.00165
Br4 0.00292 0.00306 -0.00393

Br1 moved by -0.00884 0.00884 0.00830
H1 -0.00053 0.00026 -0.00075
H2 0.00012 0.00093 -0.00074
H3 -0.00001 -0.00030 0.00022
H4 -0.00136 -0.00041 0.00132
H5 0.00009 -0.00025 0.00037
H6 0.00002 0.00096 0.00131
H7 0.00068 -0.00037 0.00021
H8 -0.00014 0.00029 0.00034
N1 0.00790 0.00311 0.00382
N2 -0.00265 0.00383 -0.00547
N3 -0.00433 -0.00674 0.00386
N4 -0.01490 0.01368 0.01315
Ni1 -0.00293 0.00354 0.00379
Ni2 -0.00298 0.00511 0.00104
Ni3 -0.00727 0.00300 0.00455
Ni4 -0.00214 0.00296 0.00111
Br1 0.03521 -0.03436 -0.03579
Br2 -0.00068 0.00452 -0.00189
Br3 0.00044 -0.00044 0.00837
Br4 -0.00453 0.00067 0.00114

Br2 moved by -0.00884 0.00884 0.00830
H1 0.00133 0.00030 -0.00006
H2 0.00051 0.00037 -0.00023
H3 -0.00012 0.00012 -0.00063
H4 -0.00030 -0.00133 -0.00006
H5 0.00077 -0.00077 0.00018
H6 -0.00037 -0.00051 -0.00023
H7 -0.00186 0.00186 -0.00071
H8 -0.00350 0.00350 0.00062
N1 -0.00377 0.00377 -0.00877
N2 0.00667 0.00267 0.00378
N3 -0.01308 0.01308 0.01618
N4 -0.00267 -0.00667 0.00378
Ni1 -0.00289 -0.00382 0.00613
Ni2 -0.00285 0.00179 0.00093
Ni3 -0.00179 0.00285 0.00093
Ni4 0.00382 0.00289 0.00613
Br1 -0.00067 0.00451 -0.00038
Br2 0.02414 -0.02414 -0.03794
Br3 -0.00451 0.00067 -0.00038
Br4 0.00115 -0.00115 0.01075

Br2 moved by 0.00884 -0.00884 -0.00830
H1 -0.00095 0.00011 0.00004
H2 -0.00013 0.00001 0.00023
H3 -0.00026 0.00026 0.00063
H4 -0.00011 0.00095 0.00004
H5 -0.00037 0.00037 -0.00016
H6 -0.00001 0.00013 0.00023
H7 0.00226 -0.00226 0.00070
H8 0.00309 -0.00309 -0.00059
N1 0.00497 -0.00497 0.00876
N2 -0.00547 -0.00146 -0.00371
N3 0.01193 -0.01193 -0.01632
N4 0.00146 0.00547 -0.00371
Ni1 0.00285 0.00096 -0.00615
Ni2 0.00290 0.00067 -0.00131
Ni3 -0.00067 -0.00290 -0.00131
Ni4 -0.00096 -0.00285 -0.00615
Br1 0.00068 -0.00452 0.00038
Br2 -0.02454 0.02454 0.03581
Br3 0.00452 -0.00068 0.00038
Br4 -0.00118 0.00118 -0.00781
```

## The stretched cell

Its vectors, as rows in Å, are:

```
-4.0891   4.0891   3.8653
 4.0891  -4.0891   3.8653
 4.0891   4.0891  -3.8653
```

It returned this stress in GPa, positive in tension:

```
0.4074  0.0000  0.0000
0.0000  0.4074  0.0000
0.0000  0.0000  0.3987
```

So its pressure is -0.4046 GPa from the relaxed cell's 0.0001, at a volume +1.20% from it. The largest force left on an atom is 1.4 meV/Å. Its displaced cells returned these forces in eV/Å, with the shifts in Å:

```
at rest
H1 -0.00006 -0.00006 -0.00047
H2 -0.00006 -0.00006 0.00047
H3 0.00006 -0.00006 0.00047
H4 0.00006 0.00006 -0.00047
H5 -0.00006 0.00006 0.00047
H6 0.00006 0.00006 0.00047
H7 -0.00006 0.00006 -0.00047
H8 0.00006 -0.00006 -0.00047
N1 0.00061 -0.00061 0.00000
N2 0.00061 0.00061 0.00000
N3 -0.00061 0.00061 0.00000
N4 -0.00061 -0.00061 0.00000
Ni1 0.00000 -0.00144 0.00000
Ni2 0.00000 0.00144 0.00000
Ni3 -0.00144 0.00000 0.00000
Ni4 0.00144 0.00000 0.00000
Br1 0.00000 0.00000 0.00000
Br2 0.00000 0.00000 -0.00140
Br3 0.00000 0.00000 0.00000
Br4 0.00000 0.00000 0.00140

H1 moved by -0.00882 0.00882 0.00834
H1 -0.08741 -0.12748 -0.24350
H2 0.01347 0.01296 0.02351
H3 -0.00005 0.00005 0.00079
H4 -0.00057 0.00031 -0.00068
H5 -0.00028 -0.00019 0.00030
H6 0.00005 -0.00144 0.00132
H7 0.00037 0.00087 -0.00024
H8 -0.00112 -0.00075 -0.00092
N1 0.00026 -0.00051 -0.00117
N2 0.07875 0.11140 0.21987
N3 -0.00103 0.00093 0.00133
N4 -0.00039 -0.00040 -0.00042
Ni1 0.00023 -0.00159 -0.00141
Ni2 -0.00679 -0.00365 -0.01225
Ni3 -0.00159 0.00199 0.00228
Ni4 0.00570 0.00699 0.01096
Br1 0.00025 0.00004 0.00026
Br2 0.00072 -0.00032 -0.00151
Br3 -0.00083 0.00069 0.00028
Br4 0.00025 0.00013 0.00117

H1 moved by 0.00882 -0.00882 -0.00834
H1 0.07949 0.12808 0.23965
H2 -0.01315 -0.01344 -0.02209
H3 0.00016 -0.00018 0.00016
H4 0.00068 -0.00020 -0.00029
H5 0.00016 0.00031 0.00064
H6 0.00004 0.00156 -0.00035
H7 -0.00050 -0.00074 -0.00070
H8 0.00124 0.00062 -0.00003
N1 0.00095 -0.00070 0.00115
N2 -0.07039 -0.11073 -0.21738
N3 -0.00019 0.00029 -0.00132
N4 -0.00082 -0.00081 0.00040
Ni1 -0.00021 -0.00132 0.00143
Ni2 0.00678 0.00657 0.01217
Ni3 -0.00133 -0.00195 -0.00229
Ni4 -0.00263 -0.00679 -0.01087
Br1 -0.00025 -0.00003 -0.00026
Br2 -0.00069 0.00033 -0.00129
Br3 0.00090 -0.00076 -0.00034
Br4 -0.00025 -0.00013 0.00163

H1 moved by 0.00882 0.00882 -0.00834
H1 -0.05223 -0.05223 0.02006
H2 -0.02348 -0.02348 -0.05019
H3 0.00024 0.00008 0.00027
H4 0.00107 0.00107 0.00011
H5 0.00008 0.00024 0.00027
H6 0.00154 0.00154 -0.00197
H7 -0.00009 0.00083 -0.00030
H8 0.00083 -0.00009 -0.00030
N1 0.00021 -0.00039 -0.00082
N2 0.06492 0.06492 0.01624
N3 -0.00039 0.00021 -0.00082
N4 -0.00124 -0.00124 0.00020
Ni1 -0.00215 -0.00261 0.00067
Ni2 0.00474 0.00720 0.00743
Ni3 -0.00261 -0.00215 0.00067
Ni4 0.00720 0.00474 0.00743
Br1 -0.00011 -0.00021 0.00009
Br2 0.00221 0.00221 -0.00020
Br3 -0.00021 -0.00011 0.00009
Br4 -0.00053 -0.00053 0.00108

H1 moved by -0.00882 -0.00882 0.00834
H1 0.05543 0.05543 -0.01632
H2 0.02335 0.02335 0.05148
H3 -0.00014 -0.00019 0.00068
H4 -0.00095 -0.00095 -0.00106
H5 -0.00019 -0.00014 0.00068
H6 -0.00142 -0.00142 0.00287
H7 -0.00002 -0.00071 -0.00064
H8 -0.00071 -0.00002 -0.00064
N1 0.00102 -0.00082 0.00080
N2 -0.06699 -0.06699 -0.02151
N3 -0.00082 0.00102 0.00080
N4 0.00001 0.00001 -0.00021
Ni1 0.00215 -0.00026 -0.00063
Ni2 -0.00466 -0.00443 -0.00727
Ni3 -0.00026 0.00215 -0.00063
Ni4 -0.00443 -0.00466 -0.00727
Br1 0.00010 0.00022 -0.00011
Br2 -0.00220 -0.00220 -0.00262
Br3 0.00022 0.00010 -0.00011
Br4 0.00052 0.00052 0.00170

N1 moved by -0.01090 0.00000 0.01030
H1 0.00031 -0.00074 -0.00036
H2 -0.00029 0.00161 0.00057
H3 0.00019 -0.00018 -0.00030
H4 0.00101 -0.00011 -0.00058
H5 -0.25550 0.23866 0.40980
H6 -0.00128 0.00046 0.00078
H7 0.02894 -0.05237 0.15140
H8 0.00042 -0.00042 -0.00073
N1 0.35144 -0.17710 -0.60943
N2 0.00493 0.00161 -0.00559
N3 -0.00081 0.00108 -0.00060
N4 -0.00177 -0.00163 -0.00547
Ni1 -0.09782 -0.01310 0.01997
Ni2 -0.00080 0.00057 0.00118
Ni3 -0.00089 -0.00006 0.00121
Ni4 -0.01244 0.00201 0.01996
Br1 0.00106 -0.00105 -0.00244
Br2 0.00336 -0.00098 -0.00202
Br3 -0.00928 -0.01139 0.01170
Br4 -0.01077 0.01313 0.01095

N1 moved by 0.01090 0.00000 -0.01030
H1 -0.00042 0.00062 -0.00059
H2 0.00016 -0.00170 0.00039
H3 -0.00009 0.00009 0.00126
H4 -0.00093 0.00024 -0.00036
H5 0.24128 -0.21355 -0.37452
H6 0.00145 -0.00037 0.00015
H7 -0.02972 0.05152 -0.14635
H8 -0.00033 0.00032 -0.00027
N1 -0.34166 0.15037 0.56811
N2 -0.00367 -0.00039 0.00552
N3 -0.00040 0.00013 0.00061
N4 0.00054 0.00036 0.00564
Ni1 0.10361 0.01115 -0.01945
Ni2 0.00087 0.00232 -0.00121
Ni3 -0.00199 0.00002 -0.00118
Ni4 0.01539 -0.00118 -0.01949
Br1 -0.00098 0.00109 0.00250
Br2 -0.00332 0.00095 -0.00082
Br3 0.00926 0.01133 -0.01162
Br4 0.01095 -0.01334 -0.00830

Ni1 moved by -0.00882 0.00882 0.00834
H1 0.00076 -0.00012 -0.00134
H2 -0.00201 0.00062 0.00220
H3 0.00219 -0.00131 -0.00011
H4 -0.00922 0.00377 -0.00054
H5 -0.01968 -0.00300 -0.00061
H6 0.00783 -0.00083 -0.00071
H7 -0.00224 0.00165 -0.00068
H8 -0.00059 -0.00205 0.00098
N1 -0.07237 0.01152 0.01570
N2 -0.00077 0.00020 0.00096
N3 -0.00060 0.00014 0.00096
N4 -0.08953 0.00932 0.01608
Ni1 0.20146 -0.03841 -0.03641
Ni2 0.00045 0.00984 -0.00804
Ni3 -0.01830 0.01407 0.00053
Ni4 0.01452 -0.01010 0.00052
Br1 -0.00304 0.00435 0.00188
Br2 -0.00297 0.00144 0.00081
Br3 -0.00295 0.00290 0.00183
Br4 -0.00294 -0.00401 0.00597

Ni1 moved by 0.00882 -0.00882 -0.00834
H1 -0.00088 -0.00001 0.00039
H2 0.00190 -0.00072 -0.00127
H3 -0.00207 0.00121 0.00105
H4 0.00963 -0.00362 -0.00036
H5 0.01914 0.00298 0.00157
H6 -0.00785 0.00095 0.00169
H7 0.00204 -0.00154 -0.00027
H8 0.00070 0.00192 -0.00192
N1 0.07091 -0.01353 -0.01620
N2 0.00199 0.00101 -0.00098
N3 -0.00065 0.00108 -0.00098
N4 0.09304 -0.01060 -0.01582
Ni1 -0.20342 0.03630 0.03618
Ni2 -0.00043 -0.00696 0.00804
Ni3 0.01569 -0.01413 -0.00040
Ni4 -0.01154 0.01017 -0.00043
Br1 0.00285 -0.00370 -0.00124
Br2 0.00299 -0.00144 -0.00365
Br3 0.00294 -0.00296 -0.00182
Br4 0.00302 0.00360 -0.00359

Br1 moved by -0.00882 0.00882 0.00834
H1 -0.00071 -0.00006 -0.00114
H2 -0.00006 0.00061 -0.00020
H3 0.00027 -0.00049 0.00068
H4 -0.00100 -0.00029 0.00078
H5 -0.00020 0.00001 0.00083
H6 0.00040 0.00110 0.00170
H7 0.00038 -0.00014 -0.00026
H8 0.00010 0.00007 -0.00012
N1 0.00770 0.00307 0.00370
N2 -0.00236 0.00357 -0.00510
N3 -0.00433 -0.00651 0.00374
N4 -0.01440 0.01314 0.01254
Ni1 -0.00290 0.00157 0.00192
Ni2 -0.00296 0.00506 0.00111
Ni3 -0.00513 0.00299 0.00259
Ni4 -0.00215 0.00294 0.00120
Br1 0.03205 -0.03131 -0.03104
Br2 -0.00068 0.00441 -0.00176
Br3 0.00041 -0.00041 0.00774
Br4 -0.00441 0.00066 0.00105

Br2 moved by -0.00882 0.00882 0.00834
H1 0.00096 -0.00004 -0.00058
H2 0.00025 0.00013 0.00024
H3 0.00014 -0.00014 -0.00015
H4 0.00004 -0.00096 -0.00058
H5 0.00054 -0.00054 0.00065
H6 -0.00013 -0.00025 0.00024
H7 -0.00194 0.00194 -0.00099
H8 -0.00286 0.00286 -0.00016
N1 -0.00349 0.00349 -0.00853
N2 0.00645 0.00260 0.00368
N3 -0.01251 0.01251 0.01575
N4 -0.00260 -0.00645 0.00368
Ni1 -0.00299 -0.00378 0.00624
Ni2 -0.00295 0.00122 0.00053
Ni3 -0.00122 0.00295 0.00053
Ni4 0.00378 0.00299 0.00624
Br1 -0.00066 0.00440 -0.00036
Br2 0.02244 -0.02244 -0.03625
Br3 -0.00440 0.00066 -0.00036
Br4 0.00116 -0.00116 0.01020

Br2 moved by 0.00882 -0.00882 -0.00834
H1 -0.00110 -0.00006 -0.00037
H2 -0.00038 -0.00025 0.00070
H3 -0.00002 0.00002 0.00110
H4 0.00006 0.00110 -0.00037
H5 -0.00064 0.00064 0.00031
H6 0.00025 0.00038 0.00070
H7 0.00183 -0.00183 0.00003
H8 0.00299 -0.00299 -0.00076
N1 0.00473 -0.00473 0.00853
N2 -0.00523 -0.00135 -0.00362
N3 0.01135 -0.01135 -0.01592
N4 0.00135 0.00523 -0.00362
Ni1 0.00295 0.00100 -0.00626
Ni2 0.00300 0.00118 -0.00090
Ni3 -0.00118 -0.00300 -0.00090
Ni4 -0.00100 -0.00295 -0.00626
Br1 0.00067 -0.00440 0.00036
Br2 -0.02285 0.02285 0.03437
Br3 0.00440 -0.00067 0.00036
Br4 -0.00119 0.00119 -0.00748
```

## The modes' shifts

Each relaxed mode's eigenvector was applied to the two cells' dynamical matrices, which gives its frequency in each to first order and keeps the modes paired. The bulk modulus from the two cells is 0.8351/0.02400 = 34.8 GPa. For the highest mode the slope is (3525.24 − 3522.16)/0.8351 = 3.69 cm⁻¹ per GPa, and its Grüneisen parameter, the modulus times the slope over the frequency, is 34.8 × 3.69/3523.7 = 0.04. An error bar is half the difference between the slopes from squeezing and from stretching, so it holds both the noise and the curvature.

| cm⁻¹ | Symmetry | Squeezed | Stretched | Slope (cm⁻¹ per GPa) | Grüneisen parameter | Kinetic energy and motion |
| --- | --- | --- | --- | --- | --- | --- |
| 54.36 | Eg | 54.05 | 54.68 | -0.76 ± 0.05 | -0.49 | Br 51%, Ni 37% |
| 69.51 | B1g | 71.84 | 67.23 | 5.52 ± 0.10 | 2.76 | Ni 95% |
| 81.55 | Eg | 83.88 | 79.27 | 5.52 ± 0.12 | 2.36 | Br 68%, Ni 32% |
| 92.72 | Eu | 94.26 | 91.21 | 3.65 ± 0.09 | 1.37 | Br 78%, Ni 21% |
| 98.65 | A2u | 102.27 | 95.18 | 8.49 ± 0.10 | 3.00 | Br 95% |
| 101.48 | B2u | 103.57 | 99.48 | 4.90 ± 0.05 | 1.68 | Ni 98% |
| 102.99 | A2g | 103.88 | 102.13 | 2.10 ± 0.03 | 0.71 | Ni 71%, N 24% |
| 106.75 | Eg | 110.69 | 102.98 | 9.24 ± 0.09 | 3.01 | Br 69%, Ni 29% |
| 124.81 | B1g | 130.21 | 119.48 | 12.85 ± 0.32 | 3.58 | Br 95% |
| 128.69 | A1g | 130.01 | 127.43 | 3.08 ± 0.03 | 0.83 | Br 97% |
| 129.52 | Eu | 133.53 | 125.58 | 9.52 ± 0.21 | 2.56 | Br 55%, Ni 44% |
| 134.30 | A2u | 137.19 | 131.52 | 6.78 ± 0.10 | 1.76 | Ni 55%, Br 41% |
| 142.02 | B1u | 140.99 | 143.27 | -2.73 ± 0.34 | -0.67 | N 60%, H 40%; shifts NH₂ groups |
| 153.88 | B2g | 154.85 | 152.85 | 2.40 ± 0.15 | 0.54 | Ni 66%, N 30% |
| 169.47 | Eu | 170.27 | 168.69 | 1.88 ± 0.03 | 0.39 | Ni 67%, N 15% |
| 192.22 | A2u | 191.59 | 192.86 | -1.51 ± 0.06 | -0.27 | N 46%, H 42%; shifts NH₂ groups |
| 195.47 | A1g | 197.59 | 193.41 | 5.00 ± 0.09 | 0.89 | Ni 96% |
| 230.96 | Eg | 232.75 | 229.30 | 4.12 ± 0.02 | 0.62 | N 57%, H 31%; shifts NH₂ groups |
| 476.12 | Eu | 478.32 | 473.92 | 5.27 ± 0.17 | 0.38 | N 86%; shifts NH₂ groups, stretching Ni–N |
| 490.77 | B1g | 492.98 | 488.58 | 5.26 ± 0.15 | 0.37 | N 82%, H 17%; shifts NH₂ groups, stretching Ni–N |
| 499.73 | A1g | 501.84 | 497.63 | 5.04 ± 0.14 | 0.35 | N 88%; shifts NH₂ groups, stretching Ni–N |
| 538.59 | B1u | 538.16 | 538.98 | -0.97 ± 0.03 | -0.06 | H 67%, N 33%; turns NH₂ groups |
| 545.92 | A2g | 548.18 | 543.67 | 5.39 ± 0.16 | 0.34 | N 56%, Ni 29%, H 15%; shifts NH₂ groups, stretching Ni–N |
| 554.23 | B2g | 556.62 | 551.76 | 5.82 ± 0.28 | 0.37 | N 59%, Ni 34%; shifts NH₂ groups, stretching Ni–N |
| 561.76 | Eu | 564.05 | 559.47 | 5.48 ± 0.18 | 0.34 | N 59%, Ni 29%; shifts NH₂ groups, stretching Ni–N |
| 599.29 | Eg | 600.64 | 598.02 | 3.14 ± 0.01 | 0.18 | H 75%, N 24%; turns NH₂ groups |
| 604.74 | A2u | 604.95 | 604.63 | 0.39 ± 0.12 | 0.02 | H 60%, N 36%; turns NH₂ groups |
| 802.74 | Eg | 801.08 | 804.36 | -3.92 ± 0.09 | -0.17 | H 99%; turns NH₂ groups |
| 810.28 | A1u | 809.36 | 811.13 | -2.12 ± 0.02 | -0.09 | H 100%; turns NH₂ groups |
| 857.26 | A2g | 856.26 | 858.23 | -2.36 ± 0.05 | -0.10 | H 79%, N 21%; turns NH₂ groups |
| 884.55 | B2u | 884.25 | 884.90 | -0.79 ± 0.08 | -0.03 | H 98%; turns NH₂ groups |
| 886.76 | Eu | 886.25 | 887.29 | -1.25 ± 0.06 | -0.05 | H 82%, N 18%; turns NH₂ groups |
| 898.79 | B1g | 898.60 | 899.03 | -0.52 ± 0.08 | -0.02 | H 83%, N 17%; turns NH₂ groups |
| 1553.93 | Eu | 1553.29 | 1554.56 | -1.53 ± 0.04 | -0.03 | H 92%; bends NH₂ groups |
| 1599.73 | B2g | 1600.62 | 1598.85 | 2.12 ± 0.06 | 0.05 | H 93%; bends NH₂ groups |
| 1613.54 | A1g | 1614.62 | 1612.51 | 2.52 ± 0.02 | 0.05 | H 93%; bends NH₂ groups |
| 3454.90 | B2g | 3456.53 | 3453.27 | 3.90 ± 0.13 | 0.04 | H 96%; stretches N–H symmetrically |
| 3456.73 | Eu | 3458.39 | 3455.06 | 3.99 ± 0.14 | 0.04 | H 96%; stretches N–H symmetrically |
| 3456.94 | A1g | 3458.66 | 3455.20 | 4.14 ± 0.16 | 0.04 | H 96%; stretches N–H symmetrically |
| 3518.83 | Eg | 3520.17 | 3517.46 | 3.25 ± 0.14 | 0.03 | H 92%; stretches N–H out of phase |
| 3520.06 | B1u | 3521.43 | 3518.67 | 3.31 ± 0.14 | 0.03 | H 92%; stretches N–H out of phase |
| 3523.71 | A2u | 3525.24 | 3522.16 | 3.69 ± 0.14 | 0.04 | H 92%; stretches N–H out of phase |

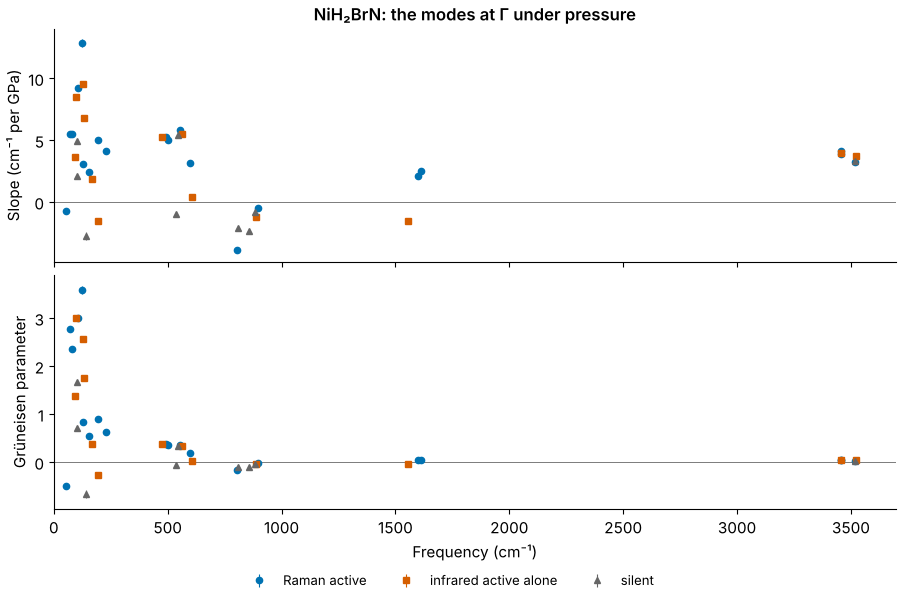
The slope with pressure (top) and the Grüneisen parameter (bottom) of each mode at Γ of polymorph S53 of NiH2BrN. An error bar is half the difference between the slopes from squeezing and from stretching.

The error bars are numerical, and rounded up. They leave out the functional's own error, which is usually the larger, and all effects of temperature.

```
Our DFT code, r²SCAN+rVV10+U with spin, the forces in the squeezed cell: 20 atoms (I4/mmm at rest), 4×4×4 k-points, 500 eV, 9 s (median of 12 runs) on one NVIDIA H100 GPU
Our DFT code, r²SCAN+rVV10+U with spin, the forces in the stretched cell: 20 atoms (I4/mmm at rest), 4×4×4 k-points, 500 eV, 9 s (median of 12 runs) on one NVIDIA H100 GPU
```
